# Field gradients at the nuclei: Na13Li5Cu4Ag2Cl24, polymorph F3

The nominal charges in Na13Li5Cu4Ag2Cl24 are Na +1, Li +1, Cu +1, Ag +1 and Cl -1.

A nucleus with a spin above 1/2 isn't spherical, so its energy depends on its direction in the gradient of the electric field at its site. That gradient is a traceless tensor, zero at a cubic site, and comes mostly from the atom's own p and d electrons close to the nucleus. It is therefore a sensitive mark of how a site is bonded. Its principal values are ordered so that |Vxx| ≤ |Vyy| ≤ |Vzz|, and it is described by Vzz and the asymmetry η = |Vxx − Vyy|/|Vzz|. The sign of Vzz means little where η is near 1.

VASP finds the tensor from the all-electron density that the PAW method rebuilds inside each atom. The structures are held as they were relaxed in r²SCAN+rVV10, and the dispersion term, which hardly touches the density, is left out here. Each run is made in r²SCAN and again in LAK, a meta-GGA of another design, and the difference is the error bar. Each functional has its own zero of total energy, so the two energies can't be compared. The bar shows how far a value hangs on the functional, and leaves out the error of the structure, vibrations and spin–orbit coupling. Like atoms' values are averaged. A gradient under 0.005×10²¹ V/m² is within the numerical noise, and gets no η or coupling.

The coupling C_Q = eQVzz/h sets the levels of H = h C_Q [3Iz² − I(I + 1) + η(Ix² − Iy²)]/(4I(2I − 1)), whose transitions in no magnetic field are the lines of quadrupole resonance. Nuclear constants, which are inputs: ⁷Li, spin 3/2, Q = -40 mb; ²³Na, spin 3/2, Q = 104 mb; ³⁵Cl, spin 3/2, Q = -81.7 mb; ⁶³Cu, spin 3/2, Q = -220 mb. The usual NMR nuclei of Ag have no quadrupole moment, so their gradients split no NMR line.

Ordering of polymorph F3: F3-3, P1, 48 atoms, standing for orderings with 95% of the polymorph's weight at 300 K.

For reference, NaCl, LiCl, CuCl and AgCl are relaxed in the same way and put through the same calculation. They made up the lowest mixture of competing phases at 0 K in the learned potential of the structure search. DFT may favour another mixture, so a sample that split could hold other phases, with other spectra.

## Na13Li5Cu4Ag2Cl24, polymorph F3, ordering F3-3

Within 0.02 Å its space group is P1, and its cell of 48 atoms has these vectors in Å, which fix x, y and z: a₁ = (9.4283, 0.0042, 0.0225); a₂ = (-0.0097, 10.1579, 0.0029); a₃ = (-0.0070, -1.4824, 10.0730). Each atom's number in VASP's tables for this cell (a supercell has its own), its site and its fractional coordinates are:

```
  1 Li1   0.84404 0.32155 0.06410
  2 Li2   0.17701 0.09570 0.09063
  3 Li3   0.17885 0.45490 0.22120
  4 Li4   0.85116 0.77980 0.56908
  5 Li5   0.51894 0.61430 0.35432
  6 Na1   0.17990 0.58783 0.58473
  7 Na2   0.17581 0.33802 0.83962
  8 Na3   0.84438 0.05228 0.28635
  9 Na4   0.18042 0.83626 0.34022
 10 Na5   0.50774 0.76459 0.75876
 11 Na6   0.51015 0.49656 0.00017
 12 Na7   0.50888 0.25067 0.25089
 13 Na8   0.50824 0.00547 0.50353
 14 Na9   0.52160 0.39574 0.62151
 15 Na10  0.84863 0.42214 0.42007
 16 Na11  0.85222 0.16516 0.67298
 17 Na12  0.17576 0.71565 0.96163
 18 Na13  0.84576 0.68094 0.17441
 19 Cl1   0.36701 0.92415 0.97829
 20 Cl2   0.33264 0.29543 0.05369
 21 Cl3   0.34083 0.65773 0.17884
 22 Cl4   0.30836 0.07604 0.32378
 23 Cl5   0.35234 0.43972 0.41016
 24 Cl6   0.31397 0.82952 0.57987
 25 Cl7   0.36611 0.18055 0.68420
 26 Cl8   0.34566 0.54913 0.79602
 27 Cl9   0.66281 0.61276 0.55417
 28 Cl10  0.68463 0.95698 0.70549
 29 Cl11  0.71459 0.36563 0.82936
 30 Cl12  0.67722 0.71367 0.96276
 31 Cl13  0.70113 0.12165 0.06893
 32 Cl14  0.67948 0.46656 0.20739
 33 Cl15  0.64186 0.84633 0.30602
 34 Cl16  0.68023 0.21461 0.46040
 35 Cl17  0.01201 0.26102 0.22862
 36 Cl18  0.01118 0.62759 0.37842
 37 Cl19  0.98377 0.97325 0.50348
 38 Cl20  0.04336 0.34439 0.59832
 39 Cl21  0.97788 0.70592 0.75404
 40 Cl22  0.05424 0.09510 0.85416
 41 Cl23  0.01302 0.50009 0.01498
 42 Cl24  0.01836 0.88885 0.12775
 43 Cu1   0.18433 0.20440 0.47466
 44 Cu2   0.17539 0.02476 0.64968
 45 Cu3   0.84422 0.55344 0.83724
 46 Cu4   0.50689 0.84112 0.12324
 47 Ag1   0.51063 0.12295 0.88451
 48 Ag2   0.84976 0.92534 0.91831
```

| Site | Atoms in the cell | Neighbours (within 1.2 times either atom's nearest, as they are or scaled by covalent radii, with no atom but hydrogen between; a cation among anions lists only those) |
| --- | --- | --- |
| Li1 | 1 | 5 Cl at 2.44–2.78 Å |
| Li2 | 1 | 6 Cl at 2.55–2.71 Å |
| Li3 | 1 | 6 Cl at 2.53–2.71 Å |
| Li4 | 1 | 5 Cl at 2.44–2.75 Å |
| Li5 | 1 | 5 Cl at 2.45–2.73 Å |
| Na1 | 1 | 6 Cl at 2.70–2.81 Å |
| Na2 | 1 | 6 Cl at 2.72–2.77 Å |
| Na3 | 1 | 6 Cl at 2.70–2.86 Å |
| Na4 | 1 | 6 Cl at 2.72–2.77 Å |
| Na5 | 1 | 6 Cl at 2.68–2.88 Å |
| Na6 | 1 | 6 Cl at 2.70–2.80 Å |
| Na7 | 1 | 6 Cl at 2.70–2.81 Å |
| Na8 | 1 | 6 Cl at 2.70–2.79 Å |
| Na9 | 1 | 6 Cl at 2.73–2.84 Å |
| Na10 | 1 | 6 Cl at 2.67–2.81 Å |
| Na11 | 1 | 6 Cl at 2.70–2.82 Å |
| Na12 | 1 | 6 Cl at 2.70–2.84 Å |
| Na13 | 1 | 6 Cl at 2.72–2.77 Å |
| Cl1 | 1 | 1 Cu at 2.24 Å; 1 Li at 2.64 Å; 1 Ag at 2.72 Å; 2 Na at 2.77–2.88 Å |
| Cl2 | 1 | 2 Li at 2.57–2.61 Å; 3 Na at 2.70–2.75 Å; 1 Ag at 2.82 Å |
| Cl3 | 1 | 2 Li at 2.54–2.65 Å; 1 Cu at 2.56 Å; 3 Na at 2.72–2.84 Å |
| Cl4 | 1 | 1 Cu at 2.20 Å; 1 Li at 2.71 Å; 3 Na at 2.74–2.79 Å |
| Cl5 | 1 | 2 Li at 2.49–2.55 Å; 3 Na at 2.70–2.77 Å |
| Cl6 | 1 | 1 Cu at 2.39 Å; 4 Na at 2.73–2.77 Å |
| Cl7 | 1 | 1 Cu at 2.39 Å; 1 Ag at 2.59 Å; 3 Na at 2.72–2.78 Å; 1 Cu at 2.78 Å |
| Cl8 | 1 | 6 Na at 2.71–2.76 Å |
| Cl9 | 1 | 2 Li at 2.45 Å; 3 Na at 2.75–2.81 Å |
| Cl10 | 1 | 1 Li at 2.63 Å; 3 Na at 2.68–2.75 Å; 2 Ag at 2.73–2.82 Å |
| Cl11 | 1 | 1 Cu at 2.26 Å; 3 Na at 2.72–2.84 Å; 1 Li at 2.78 Å |
| Cl12 | 1 | 2 Cu at 2.48–2.51 Å; 3 Na at 2.73–2.78 Å; 1 Ag at 2.78 Å |
| Cl13 | 1 | 1 Li at 2.44 Å; 2 Ag at 2.60–2.72 Å; 2 Na at 2.77–2.78 Å |
| Cl14 | 1 | 2 Li at 2.46–2.47 Å; 4 Na at 2.70–2.81 Å |
| Cl15 | 1 | 1 Cu at 2.25 Å; 3 Na at 2.70–2.86 Å; 1 Li at 2.73 Å |
| Cl16 | 1 | 6 Na at 2.72–2.81 Å |
| Cl17 | 1 | 3 Li at 2.45–2.55 Å; 2 Na at 2.77–2.81 Å |
| Cl18 | 1 | 4 Na at 2.67–2.72 Å; 2 Li at 2.71–2.75 Å |
| Cl19 | 1 | 1 Cu at 2.35 Å; 1 Li at 2.50 Å; 3 Na at 2.71–2.79 Å |
| Cl20 | 1 | 1 Cu at 2.20 Å; 4 Na at 2.74–2.81 Å |
| Cl21 | 1 | 1 Cu at 2.25 Å; 1 Li at 2.44 Å; 2 Na at 2.73–2.81 Å; 1 Ag at 2.85 Å |
| Cl22 | 1 | 1 Cu at 2.39 Å; 1 Li at 2.67 Å; 1 Ag at 2.73 Å; 2 Na at 2.74–2.82 Å |
| Cl23 | 1 | 2 Li at 2.52–2.71 Å; 1 Cu at 2.53 Å; 3 Na at 2.72–2.79 Å |
| Cl24 | 1 | 1 Li at 2.65 Å; 4 Na at 2.70–2.77 Å; 1 Ag at 2.73 Å |
| Cu1 | 1 | 2 Cl at 2.20 Å; 1 Cl at 2.78 Å |
| Cu2 | 1 | 4 Cl at 2.35–2.39 Å |
| Cu3 | 1 | 4 Cl at 2.25–2.53 Å |
| Cu4 | 1 | 4 Cl at 2.24–2.56 Å |
| Ag1 | 1 | 5 Cl at 2.59–2.82 Å |
| Ag2 | 1 | 6 Cl at 2.72–2.85 Å |

The main run is in r²SCAN, on a 3×3×3 mesh of k-points. Its settings, its last cycles and its gradients are:

```
ENCUT = 600
LASPH = True
EDIFF = 9.6e-06
ISMEAR = 0
SIGMA = 0.03
METAGGA = R2SCAN
LEFG = True

       N       E                     dE             d eps       ncg     rms          rms(c)
DAV:  10    -0.374797286340E+03    0.40448E-04   -0.81969E-05  8280   0.442E-02    0.165E-02
DAV:  11    -0.374797259769E+03    0.26570E-04   -0.11555E-04  9750   0.454E-02    0.167E-02
DAV:  12    -0.374797250454E+03    0.93154E-05   -0.16376E-05  5205   0.160E-02
   1 F= -.37479725E+03 E0= -.37479725E+03  d E =-.279443E-18

Electric field gradients (V/A^2)
---------------------------------------------------------------------
 ion       V_xx      V_yy      V_zz      V_xy      V_xz      V_yz
---------------------------------------------------------------------
   1      -0.228    -0.306     0.535    -0.425    -0.360     0.300
   2       0.054    -0.146     0.092     0.020     0.225    -0.157
   3      -0.114    -0.025     0.139    -0.210    -0.146    -0.076
   4      -0.122    -0.376     0.498    -0.546     0.139     0.112
   5      -0.138     0.323    -0.184    -0.278    -0.583     0.343
   6       0.107     1.447    -1.554     2.234     0.107    -1.102
   7       2.225    -0.501    -1.724     0.174     0.275    -0.569
   8       0.445     0.570    -1.015     2.240     2.771    -0.398
   9       1.571    -1.271    -0.300    -0.155     1.133    -0.890
  10      -0.635     0.357     0.278    -2.495    -1.599     2.647
  11      -1.446     2.659    -1.213    -0.133    -1.442     2.173
  12      -2.117     3.441    -1.324     1.087    -0.592     1.005
  13      -0.044     0.740    -0.695    -0.217     1.736    -0.771
  14       0.546    -0.913     0.367     0.879     1.643    -0.316
  15      -1.175    -3.144     4.319    -2.042     0.360     1.470
  16       0.474    -2.845     2.372    -0.273     1.527    -1.674
  17      -0.843    -0.118     0.961     0.395     1.490    -4.077
  18      -1.225    -0.090     1.314     0.728    -1.638     1.357
  19      -2.776    -0.182     2.958   -14.993    26.996   -36.775
  20       2.971     1.301    -4.272    -5.655   -18.334     7.439
  21       5.821     4.372   -10.192    19.740    -2.733    -4.740
  22      -6.569   -16.099    22.669   -26.307   -40.286    34.028
  23       3.091    -0.279    -2.812     4.368     4.957    -1.815
  24      -8.668    22.503   -13.835   -30.841   -13.443    16.563
  25      19.883   -19.660    -0.223    26.341    54.707   -11.238
  26       1.915    -0.371    -1.544    -1.546    -2.012    -1.147
  27       2.802     1.716    -4.518     4.814    -0.218    -2.222
  28       0.775   -14.223    13.448   -20.999     6.714     7.386
  29      -0.483    33.880   -33.396    44.458     0.975    -3.922
  30      10.484     4.824   -15.309   -15.395   -35.196    22.799
  31       4.337   -15.816    11.478   -20.416    15.388     6.911
  32       3.995    -2.319    -1.676    -9.399    -9.389     7.101
  33       2.680   -27.083    24.403    -4.240    41.881   -11.837
  34      -1.283     0.118     1.165     1.571     1.610     2.925
  35      -0.038     1.555    -1.517    -1.402    -1.935     5.065
  36       1.433    -4.036     2.603    -9.275    -6.734     1.973
  37      21.534   -19.357    -2.177    26.817    45.223     4.199
  38       0.428     1.839    -2.267   -39.370   -34.824    34.363
  39     -12.334    27.018   -14.684    28.411   -16.171   -18.902
  40      -6.718   -20.284    27.002    10.493   -33.313     3.654
  41       4.156    -7.523     3.366    -5.862    19.848    -7.783
  42       0.252    -6.258     6.006    -0.065    17.289    -8.506
  43      -1.944    12.304   -10.360    39.653    38.435   -42.142
  44     -23.390    19.755     3.635     3.248     2.982   -39.468
  45      -3.866   -27.881    31.748   -34.098     7.322    14.517
  46      -5.470    26.416   -20.946    15.449   -36.935    23.009
  47      -6.563    36.763   -30.200    24.519   -31.895    16.969
  48      -1.540     1.430     0.111    -2.781    -9.932     0.462
```

For an error bar it is repeated in LAK, on a 3×3×3 mesh of k-points. Its settings, its last cycles and its gradients are:

```
ENCUT = 600
LASPH = True
EDIFF = 9.6e-06
ISMEAR = 0
SIGMA = 0.03
METAGGA = LAK
LEFG = True

       N       E                     dE             d eps       ncg     rms          rms(c)
DAV:  11     0.395623685390E+01    0.94598E-04   -0.37706E-05  7980   0.467E-02    0.127E-02
DAV:  12     0.395628034035E+01    0.43486E-04   -0.31855E-05  6690   0.244E-02    0.122E-02
DAV:  13     0.395627776569E+01   -0.25747E-05   -0.69360E-06  4590   0.131E-02
   1 F= 0.39562778E+01 E0= 0.39562778E+01  d E =-.800989E-23

Electric field gradients (V/A^2)
---------------------------------------------------------------------
 ion       V_xx      V_yy      V_zz      V_xy      V_xz      V_yz
---------------------------------------------------------------------
   1      -0.210    -0.315     0.525    -0.475    -0.371     0.320
   2       0.072    -0.158     0.086     0.041     0.218    -0.159
   3      -0.037    -0.074     0.111    -0.208    -0.144    -0.054
   4      -0.100    -0.401     0.501    -0.605     0.076     0.192
   5      -0.131     0.325    -0.194    -0.258    -0.619     0.341
   6       0.033     1.472    -1.505     2.189     0.235    -1.136
   7       2.061    -0.416    -1.645     0.146     0.313    -0.433
   8       0.431     0.522    -0.953     2.218     2.635    -0.259
   9       1.416    -1.232    -0.183    -0.101     1.089    -0.725
  10      -0.682     0.393     0.289    -2.371    -1.539     2.628
  11      -1.406     2.623    -1.216    -0.154    -1.405     2.187
  12      -2.045     3.267    -1.222     1.130    -0.576     0.928
  13       0.100     0.613    -0.712    -0.152     1.592    -0.762
  14       0.525    -0.933     0.408     0.796     1.580    -0.256
  15      -1.081    -3.071     4.152    -2.041     0.371     1.397
  16       0.654    -2.846     2.192    -0.364     1.464    -1.728
  17      -0.550    -0.257     0.807     0.356     1.519    -3.800
  18      -1.231    -0.078     1.310     0.689    -1.590     1.277
  19      -2.453    -1.847     4.300   -15.130    25.520   -31.259
  20       2.650     1.478    -4.128    -3.272   -14.457     4.312
  21       5.315     1.841    -7.156    15.409    -2.100    -2.153
  22      -5.434   -14.370    19.805   -23.171   -36.552    30.372
  23       3.079    -1.465    -1.614     1.634     4.824    -0.082
  24      -8.229    18.986   -10.757   -26.712   -12.449    14.526
  25      18.087   -16.114    -1.973    24.645    46.221    -8.007
  26       2.051    -0.324    -1.727    -1.540    -1.993    -1.173
  27       2.679     2.442    -5.121     3.709    -1.871    -2.305
  28       0.470   -11.078    10.608   -16.441     6.329     5.898
  29       0.203    29.640   -29.843    38.131     0.689    -3.473
  30       9.242     3.162   -12.405   -13.678   -28.115    18.949
  31       3.413   -14.177    10.764   -17.420    11.717     4.313
  32       3.887    -2.253    -1.634    -7.870    -7.646     5.730
  33       3.257   -24.720    21.463    -4.139    36.962   -10.830
  34      -1.151     0.043     1.107     1.703     1.828     3.042
  35      -0.595     2.308    -1.713    -0.782    -3.758     6.085
  36       1.782    -3.856     2.074    -8.347    -5.321     0.726
  37      18.883   -17.571    -1.312    23.336    41.131     3.699
  38       0.427     1.389    -1.816   -35.210   -30.992    30.796
  39     -10.314    23.682   -13.368    27.089   -13.152   -18.511
  40      -6.970   -17.354    24.324     6.100   -28.534     4.118
  41       3.393    -5.301     1.909    -4.486    15.453    -4.568
  42       0.182    -4.183     4.001     0.669    13.148    -6.597
  43      -1.668    13.622   -11.954    45.107    43.762   -47.278
  44     -25.691    21.489     4.202     1.841     1.650   -42.024
  45      -3.901   -31.400    35.300   -38.491     8.897    15.752
  46      -5.910    29.570   -23.660    17.922   -41.600    25.389
  47      -7.015    41.403   -34.387    26.921   -37.559    19.979
  48      -1.715     1.834    -0.118    -3.187   -10.884     0.211
```

At Cu1, atom 43 of the table, the tensor's principal values are 32.43, 48.35 and -80.78 V/Å². As 1 V/Å² is 10²⁰ V/m², Vzz = -8.078×10²¹ V/m², and η = |3.243 − (4.835)|/8.078 = 0.20. Its coupling is C_Q = eQVzz/h = 0.02418 × (-220) × (-8.078) = 42.969 MHz.

| Site | Atoms | Vzz (10²¹ V/m²) | η |
| --- | --- | --- | --- |
| Li1 | 1 | +0.085 ± 0.003 | 0.63 ± 0.04 |
| Li2 | 1 | +0.032 ± 0.001 | 0.73 ± 0.15 |
| Li3 | 1 | -0.034 ± 0.003 | 0.23 ± 0.20 |
| Li4 | 1 | -0.083 ± 0.007 | 0.27 ± 0.05 |
| Li5 | 1 | +0.081 ± <0.001 | 0.84 ± 0.08 |
| Na1 | 1 | +0.325 ± 0.006 | 0.45 ± 0.08 |
| Na2 | 1 | +0.225 ± 0.016 | 0.75 ± 0.02 |
| Na3 | 1 | -0.385 ± 0.021 | 0.82 ± 0.08 |
| Na4 | 1 | +0.219 ± 0.016 | 0.71 ± 0.06 |
| Na5 | 1 | +0.459 ± 0.012 | 0.23 ± 0.01 |
| Na6 | 1 | +0.374 ± 0.002 | 0.69 ± 0.02 |
| Na7 | 1 | +0.380 ± 0.017 | 0.46 ± 0.02 |
| Na8 | 1 | -0.221 ± 0.016 | 0.65 ± 0.01 |
| Na9 | 1 | +0.216 ± 0.006 | 0.77 ± 0.07 |
| Na10 | 1 | -0.466 ± 0.009 | 0.97 ± 0.04 |
| Na11 | 1 | +0.362 ± 0.010 | 0.85 ± 0.07 |
| Na12 | 1 | +0.467 ± 0.038 | 0.79 ± 0.09 |
| Na13 | 1 | -0.268 ± 0.009 | 0.85 ± 0.01 |
| Cl1 | 1 | +5.408 ± 0.492 | 0.41 ± 0.09 |
| Cl2 | 1 | +2.204 ± 0.604 | 0.78 ± 0.18 |
| Cl3 | 1 | +2.562 ± 0.620 | 0.19 ± 0.04 |
| Cl4 | 1 | +7.189 ± 0.752 | 0.06 ± 0.02 |
| Cl5 | 1 | -0.769 ± 0.136 | 0.88 ± 0.33 |
| Cl6 | 1 | +4.864 ± 0.652 | 0.17 ± 0.04 |
| Cl7 | 1 | +6.754 ± 0.930 | 0.83 ± 0.02 |
| Cl8 | 1 | -0.344 ± 0.008 | 0.82 ± 0.01 |
| Cl9 | 1 | +0.734 ± 0.035 | 0.50 ± 0.17 |
| Cl10 | 1 | -3.122 ± 0.646 | 0.08 ± 0.06 |
| Cl11 | 1 | +6.443 ± 0.857 | 0.10 ± 0.01 |
| Cl12 | 1 | +5.002 ± 0.855 | 0.70 ± 0.06 |
| Cl13 | 1 | -3.308 ± 0.557 | 0.54 ± <0.01 |
| Cl14 | 1 | +1.785 ± 0.304 | 0.03 ± 0.03 |
| Cl15 | 1 | +5.848 ± 0.645 | 0.13 ± <0.01 |
| Cl16 | 1 | +0.449 ± 0.024 | 0.08 ± <0.01 |
| Cl17 | 1 | +0.616 ± 0.157 | 0.75 ± 0.12 |
| Cl18 | 1 | +1.274 ± 0.220 | 0.80 ± 0.17 |
| Cl19 | 1 | +6.341 ± 0.644 | 0.43 ± <0.01 |
| Cl20 | 1 | +7.251 ± 0.773 | 0.06 ± <0.01 |
| Cl21 | 1 | +5.092 ± 0.382 | 0.22 ± 0.09 |
| Cl22 | 1 | +4.756 ± 0.634 | 0.48 ± 0.09 |
| Cl23 | 1 | +2.636 ± 0.660 | 0.25 ± 0.05 |
| Cl24 | 1 | +2.220 ± 0.577 | 0.56 ± 0.12 |
| Cu1 | 1 | -8.078 ± 1.069 | 0.20 ± 0.01 |
| Cu2 | 1 | +5.198 ± 0.377 | 0.20 ± 0.08 |
| Cu3 | 1 | -5.501 ± 0.685 | 0.28 ± 0.02 |
| Cu4 | 1 | -5.979 ± 0.747 | 0.20 ± 0.01 |
| Ag1 | 1 | -6.053 ± 0.934 | 0.58 ± 0.05 |
| Ag2 | 1 | -1.093 ± 0.125 | 0.80 ± 0.06 |

| Site | Nucleus | C_Q (MHz) | Lines with no applied or hyperfine field (MHz) |
| --- | --- | --- | --- |
| Li1 | ⁷Li | -0.082 ± 0.003 | 0.044 |
| Li2 | ⁷Li | -0.031 ± 0.001 | 0.017 |
| Li3 | ⁷Li | +0.033 ± 0.003 | 0.017 |
| Li4 | ⁷Li | +0.081 ± 0.007 | 0.041 |
| Li5 | ⁷Li | -0.079 ± <0.001 | 0.044 |
| Na1 | ²³Na | +0.818 ± 0.015 | 0.423 |
| Na2 | ²³Na | +0.566 ± 0.040 | 0.309 |
| Na3 | ²³Na | -0.968 ± 0.054 | 0.536 |
| Na4 | ²³Na | +0.550 ± 0.041 | 0.297 |
| Na5 | ²³Na | +1.15 ± 0.03 | 0.58 |
| Na6 | ²³Na | +0.940 ± 0.004 | 0.506 |
| Na7 | ²³Na | +0.955 ± 0.043 | 0.494 |
| Na8 | ²³Na | -0.555 ± 0.040 | 0.296 |
| Na9 | ²³Na | +0.544 ± 0.015 | 0.298 |
| Na10 | ²³Na | -1.17 ± 0.02 | 0.67 |
| Na11 | ²³Na | +0.910 ± 0.025 | 0.507 |
| Na12 | ²³Na | +1.18 ± 0.10 | 0.65 |
| Na13 | ²³Na | -0.673 ± 0.023 | 0.375 |
| Cl1 | ³⁵Cl | -10.68 ± 0.97 | 5.49 |
| Cl2 | ³⁵Cl | -4.35 ± 1.19 | 2.39 |
| Cl3 | ³⁵Cl | -5.06 ± 1.22 | 2.55 |
| Cl4 | ³⁵Cl | -14.20 ± 1.49 | 7.11 |
| Cl5 | ³⁵Cl | +1.52 ± 0.27 | 0.85 |
| Cl6 | ³⁵Cl | -9.61 ± 1.29 | 4.83 |
| Cl7 | ³⁵Cl | -13.34 ± 1.84 | 7.40 |
| Cl8 | ³⁵Cl | +0.679 ± 0.015 | 0.376 |
| Cl9 | ³⁵Cl | -1.45 ± 0.07 | 0.75 |
| Cl10 | ³⁵Cl | +6.17 ± 1.28 | 3.09 |
| Cl11 | ³⁵Cl | -12.73 ± 1.69 | 6.38 |
| Cl12 | ³⁵Cl | -9.88 ± 1.69 | 5.32 |
| Cl13 | ³⁵Cl | +6.54 ± 1.10 | 3.42 |
| Cl14 | ³⁵Cl | -3.53 ± 0.60 | 1.76 |
| Cl15 | ³⁵Cl | -11.55 ± 1.27 | 5.79 |
| Cl16 | ³⁵Cl | -0.886 ± 0.047 | 0.444 |
| Cl17 | ³⁵Cl | -1.22 ± 0.31 | 0.66 |
| Cl18 | ³⁵Cl | -2.52 ± 0.44 | 1.39 |
| Cl19 | ³⁵Cl | -12.53 ± 1.27 | 6.46 |
| Cl20 | ³⁵Cl | -14.32 ± 1.53 | 7.17 |
| Cl21 | ³⁵Cl | -10.06 ± 0.75 | 5.07 |
| Cl22 | ³⁵Cl | -9.40 ± 1.25 | 4.87 |
| Cl23 | ³⁵Cl | -5.21 ± 1.30 | 2.63 |
| Cl24 | ³⁵Cl | -4.39 ± 1.14 | 2.31 |
| Cu1 | ⁶³Cu | +43.0 ± 5.7 | 21.6 |
| Cu2 | ⁶³Cu | -27.65 ± 2.00 | 13.91 |
| Cu3 | ⁶³Cu | +29.26 ± 3.65 | 14.82 |
| Cu4 | ⁶³Cu | +31.8 ± 4.0 | 16.0 |

## NaCl, a competing phase

Within 0.02 Å its space group is Fm-3m, and its cell of 2 atoms has these vectors in Å, which fix x, y and z: a₁ = (0.0000, 2.7758, 2.7758); a₂ = (2.7758, 0.0000, 2.7758); a₃ = (2.7758, 2.7758, 0.0000). Each atom's number in VASP's tables for this cell (a supercell has its own), its site and its fractional coordinates are:

```
  1 Na1   0.00000 0.00000 0.00000
  2 Cl1   0.50000 0.50000 0.50000
```

| Site | Atoms in the cell | Neighbours (within 1.2 times either atom's nearest, as they are or scaled by covalent radii, with no atom but hydrogen between; a cation among anions lists only those) |
| --- | --- | --- |
| Na1 | 1 | 6 Cl at 2.78 Å |
| Cl1 | 1 | 6 Na at 2.78 Å |

The main run is in r²SCAN, on a 7×7×7 mesh of k-points. Its settings, its last cycles and its gradients are:

```
ENCUT = 600
LASPH = True
EDIFF = 4e-07
ISMEAR = 0
SIGMA = 0.03
METAGGA = R2SCAN
LEFG = True

       N       E                     dE             d eps       ncg     rms          rms(c)
DAV:   7    -0.137950142454E+02   -0.16869E-05   -0.25937E-08   640   0.132E-03    0.198E-03
DAV:   8    -0.137950167534E+02   -0.25079E-05   -0.38469E-08   448   0.151E-03    0.479E-04
DAV:   9    -0.137950167008E+02    0.52561E-07   -0.12740E-09   352   0.282E-04
   1 F= -.13795017E+02 E0= -.13795017E+02  d E =-.596191E-26

Electric field gradients (V/A^2)
---------------------------------------------------------------------
 ion       V_xx      V_yy      V_zz      V_xy      V_xz      V_yz
---------------------------------------------------------------------
   1       0.000     0.000    -0.000    -0.001    -0.001    -0.001
   2      -0.000    -0.000     0.000     0.001     0.001     0.001
```

For an error bar it is repeated in LAK, on a 7×7×7 mesh of k-points. Its settings, its last cycles and its gradients are:

```
ENCUT = 600
LASPH = True
EDIFF = 4e-07
ISMEAR = 0
SIGMA = 0.03
METAGGA = LAK
LEFG = True

       N       E                     dE             d eps       ncg     rms          rms(c)
DAV:   8    -0.444564261677E+01    0.13988E-05   -0.34946E-08   528   0.143E-03    0.991E-04
DAV:   9    -0.444564135870E+01    0.12581E-05   -0.40542E-09   352   0.482E-04    0.265E-04
DAV:  10    -0.444564131079E+01    0.47907E-07   -0.39561E-10   416   0.145E-04
   1 F= -.44456413E+01 E0= -.44456413E+01  d E =-.296556E-34

Electric field gradients (V/A^2)
---------------------------------------------------------------------
 ion       V_xx      V_yy      V_zz      V_xy      V_xz      V_yz
---------------------------------------------------------------------
   1       0.000     0.000    -0.000    -0.000    -0.000    -0.000
   2      -0.000    -0.000     0.000     0.001     0.001     0.001
```

Every gradient is under 0.005×10²¹ V/m², which is the numerical noise.

| Site | Atoms | Vzz (10²¹ V/m²) | η |
| --- | --- | --- | --- |
| Na1 | 1 | +0.000 ± <0.001 | none |
| Cl1 | 1 | +0.000 ± <0.001 | none |

## LiCl, a competing phase

Within 0.02 Å its space group is Fm-3m, and its cell of 2 atoms has these vectors in Å, which fix x, y and z: a₁ = (0.0000, 2.5422, 2.5422); a₂ = (2.5422, 0.0000, 2.5422); a₃ = (2.5422, 2.5422, 0.0000). Each atom's number in VASP's tables for this cell (a supercell has its own), its site and its fractional coordinates are:

```
  1 Li1   0.00000 0.00000 0.00000
  2 Cl1   0.50000 0.50000 0.50000
```

| Site | Atoms in the cell | Neighbours (within 1.2 times either atom's nearest, as they are or scaled by covalent radii, with no atom but hydrogen between; a cation among anions lists only those) |
| --- | --- | --- |
| Li1 | 1 | 6 Cl at 2.54 Å |
| Cl1 | 1 | 6 Li at 2.54 Å |

The main run is in r²SCAN, on a 8×8×8 mesh of k-points. Its settings, its last cycles and its gradients are:

```
ENCUT = 600
LASPH = True
EDIFF = 4e-07
ISMEAR = 0
SIGMA = 0.03
METAGGA = R2SCAN
LEFG = True

       N       E                     dE             d eps       ncg     rms          rms(c)
DAV:   5    -0.143257496868E+02    0.44126E-06   -0.13581E-05  1424   0.405E-02    0.136E-02
DAV:   6    -0.143257468088E+02    0.28780E-05   -0.62984E-07  1184   0.696E-03    0.219E-03
DAV:   7    -0.143257467486E+02    0.60238E-07   -0.13332E-08   752   0.661E-04
   1 F= -.14325747E+02 E0= -.14325747E+02  d E =-.211433E-53

Electric field gradients (V/A^2)
---------------------------------------------------------------------
 ion       V_xx      V_yy      V_zz      V_xy      V_xz      V_yz
---------------------------------------------------------------------
   1       0.000     0.000    -0.000    -0.001    -0.001    -0.001
   2       0.000     0.000    -0.000     0.000     0.000     0.000
```

For an error bar it is repeated in LAK, on a 8×8×8 mesh of k-points. Its settings, its last cycles and its gradients are:

```
ENCUT = 600
LASPH = True
EDIFF = 4e-07
ISMEAR = 0
SIGMA = 0.03
METAGGA = LAK
LEFG = True

       N       E                     dE             d eps       ncg     rms          rms(c)
DAV:   7    -0.769925668921E+01    0.78173E-05   -0.20014E-07  1040   0.345E-03    0.223E-03
DAV:   8    -0.769925740027E+01   -0.71105E-06   -0.30014E-09   640   0.465E-04    0.803E-04
DAV:   9    -0.769925770270E+01   -0.30243E-06   -0.21528E-09   496   0.229E-04
   1 F= -.76992577E+01 E0= -.76992577E+01  d E =-.357883E-23

Electric field gradients (V/A^2)
---------------------------------------------------------------------
 ion       V_xx      V_yy      V_zz      V_xy      V_xz      V_yz
---------------------------------------------------------------------
   1       0.000     0.000    -0.000    -0.001    -0.001    -0.001
   2       0.000     0.000    -0.000     0.000     0.000     0.000
```

Every gradient is under 0.005×10²¹ V/m², which is the numerical noise.

| Site | Atoms | Vzz (10²¹ V/m²) | η |
| --- | --- | --- | --- |
| Li1 | 1 | +0.000 ± <0.001 | none |
| Cl1 | 1 | +0.000 ± <0.001 | none |

## CuCl, a competing phase

Within 0.02 Å its space group is F-43m, and its cell of 2 atoms has these vectors in Å, which fix x, y and z: a₁ = (0.0000, 2.6607, 2.6607); a₂ = (2.6607, 0.0000, 2.6607); a₃ = (2.6607, 2.6607, 0.0000). Each atom's number in VASP's tables for this cell (a supercell has its own), its site and its fractional coordinates are:

```
  1 Cl1   0.75000 0.75000 0.75000
  2 Cu1   0.00000 0.00000 0.00000
```

| Site | Atoms in the cell | Neighbours (within 1.2 times either atom's nearest, as they are or scaled by covalent radii, with no atom but hydrogen between; a cation among anions lists only those) |
| --- | --- | --- |
| Cl1 | 1 | 4 Cu at 2.30 Å |
| Cu1 | 1 | 4 Cl at 2.30 Å |

The main run is in r²SCAN, on a 8×8×8 mesh of k-points. Its settings, its last cycles and its gradients are:

```
ENCUT = 600
LASPH = True
EDIFF = 4e-07
ISMEAR = 0
SIGMA = 0.03
METAGGA = R2SCAN
LEFG = True

       N       E                     dE             d eps       ncg     rms          rms(c)
DAV:   7    -0.179727074960E+02   -0.10035E-05   -0.12730E-06  2432   0.722E-03    0.421E-03
DAV:   8    -0.179727079097E+02   -0.41372E-06   -0.16819E-07  2240   0.253E-03    0.203E-03
DAV:   9    -0.179727077185E+02    0.19123E-06   -0.23309E-08  1424   0.132E-03
   1 F= -.17972708E+02 E0= -.17972708E+02  d E =-.588794E-62

Electric field gradients (V/A^2)
---------------------------------------------------------------------
 ion       V_xx      V_yy      V_zz      V_xy      V_xz      V_yz
---------------------------------------------------------------------
   1       0.000     0.000    -0.000    -0.002    -0.002    -0.002
   2      -0.000    -0.000     0.000    -0.010    -0.010    -0.010
```

For an error bar it is repeated in LAK, on a 8×8×8 mesh of k-points. Its settings, its last cycles and its gradients are:

```
ENCUT = 600
LASPH = True
EDIFF = 4e-07
ISMEAR = 0
SIGMA = 0.03
METAGGA = LAK
LEFG = True

       N       E                     dE             d eps       ncg     rms          rms(c)
DAV:   8     0.106946296520E+02   -0.23512E-04   -0.36599E-06  2112   0.161E-02    0.158E-03
DAV:   9     0.106946271114E+02   -0.25406E-05   -0.15997E-07  2016   0.258E-03    0.111E-03
DAV:  10     0.106946269864E+02   -0.12503E-06   -0.19992E-08  1104   0.120E-03
   1 F= 0.10694627E+02 E0= 0.10694627E+02  d E =-.375723E-28

Electric field gradients (V/A^2)
---------------------------------------------------------------------
 ion       V_xx      V_yy      V_zz      V_xy      V_xz      V_yz
---------------------------------------------------------------------
   1       0.000     0.000    -0.000    -0.002    -0.002    -0.002
   2       0.000     0.000    -0.000    -0.010    -0.010    -0.010
```

Every gradient is under 0.005×10²¹ V/m², which is the numerical noise.

| Site | Atoms | Vzz (10²¹ V/m²) | η |
| --- | --- | --- | --- |
| Cl1 | 1 | +0.000 ± <0.001 | none |
| Cu1 | 1 | -0.002 ± <0.001 | none |

## AgCl, a competing phase

Within 0.02 Å its space group is Fm-3m, and its cell of 2 atoms has these vectors in Å, which fix x, y and z: a₁ = (0.0000, 2.7515, 2.7515); a₂ = (2.7515, 0.0000, 2.7515); a₃ = (2.7515, 2.7515, 0.0000). Each atom's number in VASP's tables for this cell (a supercell has its own), its site and its fractional coordinates are:

```
  1 Cl1   0.00000 0.00000 0.00000
  2 Ag1   0.50000 0.50000 0.50000
```

| Site | Atoms in the cell | Neighbours (within 1.2 times either atom's nearest, as they are or scaled by covalent radii, with no atom but hydrogen between; a cation among anions lists only those) |
| --- | --- | --- |
| Cl1 | 1 | 6 Ag at 2.75 Å |
| Ag1 | 1 | 6 Cl at 2.75 Å |

The main run is in r²SCAN, on a 7×7×7 mesh of k-points. Its settings, its last cycles and its gradients are:

```
ENCUT = 600
LASPH = True
EDIFF = 4e-07
ISMEAR = 0
SIGMA = 0.03
METAGGA = R2SCAN
LEFG = True

       N       E                     dE             d eps       ncg     rms          rms(c)
DAV:   6    -0.265770903294E+02   -0.37844E-05   -0.62251E-06  2080   0.193E-02    0.817E-03
DAV:   7    -0.265770920667E+02   -0.17372E-05   -0.99772E-07  1760   0.676E-03    0.119E-03
DAV:   8    -0.265770921416E+02   -0.74905E-07   -0.10991E-07  1248   0.304E-03
   1 F= -.26577092E+02 E0= -.26577092E+02  d E =-.134324E-19

Electric field gradients (V/A^2)
---------------------------------------------------------------------
 ion       V_xx      V_yy      V_zz      V_xy      V_xz      V_yz
---------------------------------------------------------------------
   1      -0.000    -0.000     0.000     0.001     0.001     0.001
   2      -0.000    -0.000     0.000     0.004     0.004     0.004
```

For an error bar it is repeated in LAK, on a 7×7×7 mesh of k-points. Its settings, its last cycles and its gradients are:

```
ENCUT = 600
LASPH = True
EDIFF = 4e-07
ISMEAR = 0
SIGMA = 0.03
METAGGA = LAK
LEFG = True

       N       E                     dE             d eps       ncg     rms          rms(c)
DAV:   6     0.282025089493E+02   -0.34443E-05   -0.52231E-05  1760   0.936E-02    0.733E-03
DAV:   7     0.282025070350E+02   -0.19143E-05   -0.61651E-06  1904   0.137E-02    0.283E-03
DAV:   8     0.282025068972E+02   -0.13780E-06   -0.61375E-07  1712   0.102E-02
   1 F= 0.28202507E+02 E0= 0.28202507E+02  d E =-.373074E-38

Electric field gradients (V/A^2)
---------------------------------------------------------------------
 ion       V_xx      V_yy      V_zz      V_xy      V_xz      V_yz
---------------------------------------------------------------------
   1      -0.000    -0.000     0.000     0.001     0.001     0.001
   2      -0.000    -0.000     0.000     0.005     0.005     0.005
```

Every gradient is under 0.005×10²¹ V/m², which is the numerical noise.

| Site | Atoms | Vzz (10²¹ V/m²) | η |
| --- | --- | --- | --- |
| Cl1 | 1 | +0.000 ± <0.001 | none |
| Ag1 | 1 | +0.001 ± <0.001 | none |

## Pictures

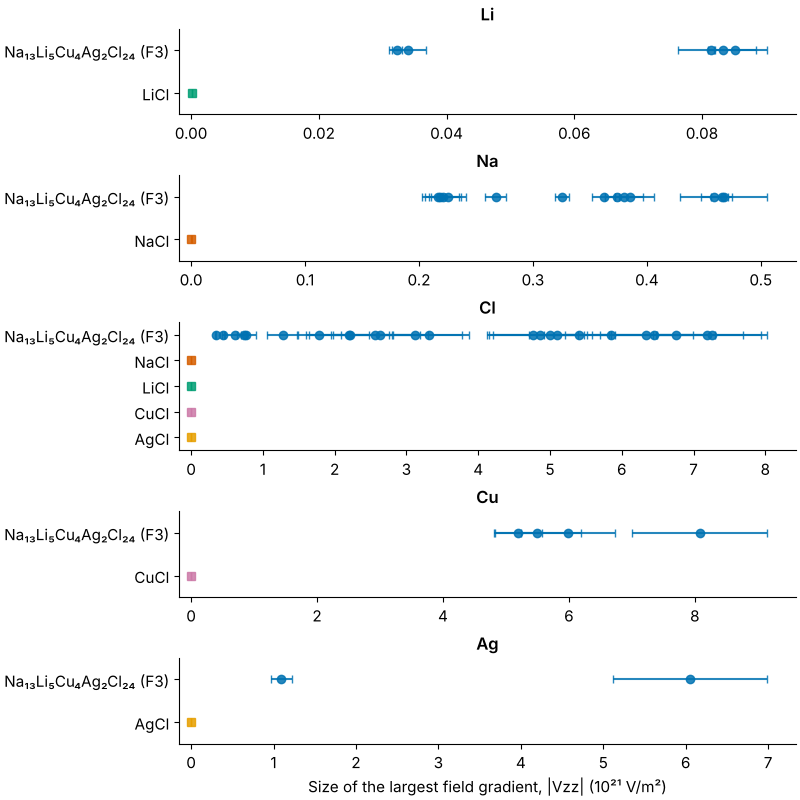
The size of the largest principal field gradient, |Vzz|, at each site of Na13Li5Cu4Ag2Cl24 (F3), as circles, and of its competing phases, as squares, in VASP's r²SCAN. A bar is the change to LAK. Each element has its own scale.

## Wall times

Each is the whole time from the start to the converged result. Like runs can differ several times over from one machine to another.

```
VASP, r²SCAN, field gradients, Na13Li5Cu4Ag2Cl24 (F3-3), 48 atoms, 600 eV, 3×3×3 k-points: 11.5 min on 60 virtual CPU cores (Intel(R) Xeon(R) Processor)
VASP, LAK, field gradients, Na13Li5Cu4Ag2Cl24 (F3-3), 48 atoms, 600 eV, 3×3×3 k-points: 8.8 min on 60 virtual CPU cores (Intel(R) Xeon(R) Processor)
VASP, r²SCAN, field gradients, NaCl, 2 atoms, 600 eV, 7×7×7 k-points: 1.1 min on 16 virtual CPU cores (AMD EPYC)
VASP, LAK, field gradients, NaCl, 2 atoms, 600 eV, 7×7×7 k-points: 0.23 min on 16 virtual CPU cores (AMD EPYC)
VASP, r²SCAN, field gradients, LiCl, 2 atoms, 600 eV, 8×8×8 k-points: 0.25 min on 16 virtual CPU cores (AMD EPYC)
VASP, LAK, field gradients, LiCl, 2 atoms, 600 eV, 8×8×8 k-points: 0.33 min on 16 virtual CPU cores (AMD EPYC)
VASP, r²SCAN, field gradients, CuCl, 2 atoms, 600 eV, 8×8×8 k-points: 0.67 min on 16 virtual CPU cores (AMD EPYC)
VASP, LAK, field gradients, CuCl, 2 atoms, 600 eV, 8×8×8 k-points: 0.33 min on 16 virtual CPU cores (AMD EPYC)
VASP, r²SCAN, field gradients, AgCl, 2 atoms, 600 eV, 7×7×7 k-points: 0.33 min on 16 virtual CPU cores (Intel(R) Xeon(R) Processor @ 2.80GHz)
VASP, LAK, field gradients, AgCl, 2 atoms, 600 eV, 7×7×7 k-points: 0.33 min on 16 virtual CPU cores (AMD EPYC)
```

## Warnings and later runs

These are from the report's output for this calculation, and apply here too.

Warning: VASP freezes the atoms' inner shells, so their response is missing from its field gradients, and from their ±. In tests with a second program, our DFT code, freezing them usually left the gradients too small at Ag, often by more than such a ±. Any quadrupole coupling, splitting or resonance there would share that error.

Further known sources of error: the PAW files or their frozen cores.
